# The electronic properties of each polymorph of CaCu5P4O16

The nominal charges in CaCu5P4O16 are Ca +2, Cu +2, P +5 and O -2. A search with a learned interatomic potential found its low states, of which a few were chosen to stand for the rest. The states were relaxed in DFT (VASP 6.6.1, r²SCAN+rVV10, PAW, a cutoff of 600 eV, no spin-orbit coupling and no U), keeping their symmetry. They were picked by the potential's energies, as the lowest states of the close polymorphs and of some unlike ones, with samples of the orderings, so some low states are left out. The relaxations used a coarser k-mesh than the final energies and bands. Spins started parallel, so other magnetic orders weren't tried here. A structure is given by its space group, its conventional cell in Å and degrees, and one atom of each site, with its Wyckoff position and fractional coordinates. Wave vectors and meshes refer to the primitive cell that was calculated, which isn't always the one printed. An atom's neighbours are those within 1.2 times the distance of its nearest, with each distance scaled by the two atoms' covalent radii, and any within the sum of those radii.

The states, with their space group (at a looser tolerance than in the listed structures), their energy in meV per atom above the lowest in DFT and in the learned potential, their volume in Å³/atom, and their r²SCAN+rVV10 gap in eV:
F2-1 (one ordering of polymorph F2), P-1: 0.0, +0.3, 11.22, 0.99, spin-polarised
F2-2 (an ordering of polymorph F2), P-1: +0.4, +1.4, 11.20, 0.79, spin-polarised
F3-1 (one ordering of polymorph F3), P-1: +0.8, +5.0, 10.88, 1.01, spin-polarised
F2-5 (an ordering of polymorph F2), P1: +2.4, +3.1, 11.22, 1.07, spin-polarised
F3-3 (an ordering of polymorph F3), P1: +2.5, +7.3, 10.87, 0.56, spin-polarised
F1-1 (one ordering of polymorph F1), P-1: +4.5, 0.0, 11.10, 0.40, spin-polarised
F3-6 (an ordering of polymorph F3), P1: +6.7, +12.4, 10.99, 1.02, spin-polarised
S29 (an ordered state), P-1: +7.0, +6.8, 11.10, 0.95, spin-polarised
S35 (an ordered state), P-1: +7.1, +7.2, 10.97, 0.92, spin-polarised
S44 (an ordered state), P-1: +8.4, +7.9, 11.15, 0.85, spin-polarised
F2-8 (an ordering of polymorph F2), P1: +11.1, +12.2, 11.07, 0.91, spin-polarised
S42 (an ordered state), P-1: +11.4, +7.8, 11.10, 0.45, spin-polarised
S47 (an ordered state), P1: +11.5, +8.2, 11.05, 0.45, spin-polarised
F1-SQS (a special quasirandom structure of polymorph F1), P1: +15.4, +12.2, 11.18, 0.58, spin-polarised
S685 (an ordered state), P1: +30.0, +34.1, 11.59, 1.01, spin-polarised
S449 (an ordered state), P-1: +33.1, +22.1, 12.26, 0.78, spin-polarised

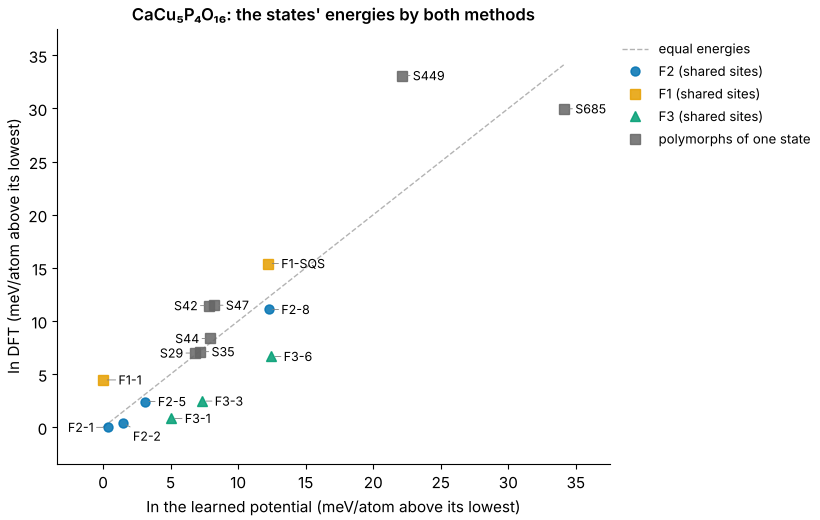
The static energies of the 16 states relaxed in r²SCAN+rVV10 against the learned potential's, by polymorph. DFT puts F2-1 lowest, and the potential's lowest of these, F1-1, 4.5 meV/atom above it. After a common shift the two differ by 4.1 meV/atom, as a root mean square.

## Each polymorph's properties

Each polymorph has its own properties, averaged over its own orderings and no others. An ordering's share is the potential's, for all the orderings that it stands for, times the Boltzmann factor of what DFT changes in the energy of its cell. Where one ordering's DFT energy is rough, its polymorph keeps the potential's shares, and DFT moves no weight. An error of 1 meV per atom in a large cell is several kT, so DFT's shares can fall on one ordering by chance, and the average under the potential's own shares follows in brackets. The spread is that over the orderings. The polymorphs' properties are for static structures, with no thermal expansion and no shift of the gap by vibrations.

Polymorph F2 at 1050 K: F2-2 44%, F2-1 28%, F2-5 28%. That is 2.9 effective orderings, and DFT moved 7.2% of the weight.
volume: 11.21 Å³/atom, spread 0.01 (11.21)
r²SCAN+rVV10 gap: 0.926 eV, spread 0.120 (0.941)
r²SCAN+rVV10 direct gap: 1.180 eV, spread 0.144 (1.202)
net moment: 0.175 μB/atom, spread 0.019 (0.178)
mean inverse hole mass: 0.23 per electron mass, spread 0.04 (0.23)
mean inverse electron mass: 0.21 per electron mass, spread 0.09 (0.22)

Polymorph F2 at 1200 K: F2-2 42%, F2-5 31%, F2-1 26%. That is 2.9 effective orderings, and DFT moved 6.1% of the weight.
volume: 11.21 Å³/atom, spread 0.01 (11.21)
r²SCAN+rVV10 gap: 0.931 eV, spread 0.121 (0.944)
r²SCAN+rVV10 direct gap: 1.181 eV, spread 0.141 (1.200)
net moment: 0.176 μB/atom, spread 0.019 (0.178)
mean inverse hole mass: 0.23 per electron mass, spread 0.04 (0.23)
mean inverse electron mass: 0.22 per electron mass, spread 0.09 (0.22)

Polymorph F2 at 1500 K: F2-2 39%, F2-5 35%, F2-1 23%, F2-8 2.3%. That is 3.0 effective orderings, and DFT moved 4.7% of the weight.
volume: 11.21 Å³/atom, spread 0.02 (11.21)
r²SCAN+rVV10 gap: 0.939 eV, spread 0.122 (0.949)
r²SCAN+rVV10 direct gap: 1.181 eV, spread 0.138 (1.196)
net moment: 0.176 μB/atom, spread 0.019 (0.178)
mean inverse hole mass: 0.22 per electron mass, spread 0.04 (0.22)
mean inverse electron mass: 0.22 per electron mass, spread 0.10 (0.23)

Polymorph F2 at 1800 K: F2-5 38%, F2-2 37%, F2-1 21%, F2-8 4.3%. That is 3.1 effective orderings, and DFT moved 3.9% of the weight.
volume: 11.21 Å³/atom, spread 0.03 (11.21)
r²SCAN+rVV10 gap: 0.944 eV, spread 0.121 (0.952)
r²SCAN+rVV10 direct gap: 1.180 eV, spread 0.137 (1.192)
net moment: 0.176 μB/atom, spread 0.019 (0.178)
mean inverse hole mass: 0.22 per electron mass, spread 0.04 (0.22)
mean inverse electron mass: 0.23 per electron mass, spread 0.10 (0.23)

Polymorph F3 at 100 K: F3-1 98%, F3-3 2.1%. That is 1.0 effective orderings, and DFT moved 2.1% of the weight.
volume: 10.88 Å³/atom, spread 0.00 (10.88)
r²SCAN+rVV10 gap: 1.002 eV, spread 0.065 (1.011)
r²SCAN+rVV10 direct gap: 1.147 eV, spread 0.068 (1.156)
net moment: 0.192 μB/atom
mean inverse hole mass: 0.32 per electron mass, spread 0.04 (0.33)
mean inverse electron mass: 0.27 per electron mass, spread 0.02 (0.27)

Polymorph F3 at 1050 K: F3-3 57%, F3-1 33%, F3-6 10%. That is 2.3 effective orderings, and DFT moved 11% of the weight.
volume: 10.89 Å³/atom, spread 0.03 (10.88)
r²SCAN+rVV10 gap: 0.755 eV, spread 0.227 (0.782)
r²SCAN+rVV10 direct gap: 0.889 eV, spread 0.233 (0.918)
net moment: 0.185 μB/atom, spread 0.023 (0.188)
mean inverse hole mass: 0.17 per electron mass, spread 0.12 (0.19)
mean inverse electron mass: 0.19 per electron mass, spread 0.06 (0.21)

Polymorph F3 at 1200 K: F3-3 55%, F3-1 31%, F3-6 14%. That is 2.4 effective orderings, and DFT moved 10% of the weight.
volume: 10.89 Å³/atom, spread 0.04 (10.88)
r²SCAN+rVV10 gap: 0.760 eV, spread 0.229 (0.777)
r²SCAN+rVV10 direct gap: 0.894 eV, spread 0.234 (0.913)
net moment: 0.182 μB/atom, spread 0.027 (0.186)
mean inverse hole mass: 0.17 per electron mass, spread 0.12 (0.18)
mean inverse electron mass: 0.19 per electron mass, spread 0.06 (0.20)

Polymorph F3 at 1500 K: F3-3 52%, F3-1 26%, F3-6 22%. That is 2.6 effective orderings, and DFT moved 7.8% of the weight.
volume: 10.90 Å³/atom, spread 0.05 (10.89)
r²SCAN+rVV10 gap: 0.777 eV, spread 0.231 (0.780)
r²SCAN+rVV10 direct gap: 0.909 eV, spread 0.234 (0.914)
net moment: 0.175 μB/atom, spread 0.032 (0.181)
mean inverse hole mass: 0.17 per electron mass, spread 0.12 (0.18)
mean inverse electron mass: 0.18 per electron mass, spread 0.06 (0.19)

Polymorph F3 at 1800 K: F3-3 48%, F3-6 30%, F3-1 22%. That is 2.7 effective orderings, and DFT moved 7.3% of the weight.
volume: 10.91 Å³/atom, spread 0.05 (10.90)
r²SCAN+rVV10 gap: 0.796 eV, spread 0.231 (0.791)
r²SCAN+rVV10 direct gap: 0.928 eV, spread 0.234 (0.924)
net moment: 0.170 μB/atom, spread 0.035 (0.175)
mean inverse hole mass: 0.17 per electron mass, spread 0.11 (0.18)
mean inverse electron mass: 0.17 per electron mass, spread 0.06 (0.18)

Polymorph S29, which is taken as one ordered structure:
volume: 11.10 Å³/atom
r²SCAN+rVV10 gap: 0.954 eV
r²SCAN+rVV10 direct gap: 0.971 eV
net moment: 0.192 μB/atom
mean inverse hole mass: 0.37 per electron mass
mean inverse electron mass: 0.29 per electron mass

Polymorph S35, which is taken as one ordered structure:
volume: 10.97 Å³/atom
r²SCAN+rVV10 gap: 0.921 eV
r²SCAN+rVV10 direct gap: 0.962 eV
net moment: 0.192 μB/atom
mean inverse hole mass: 0.27 per electron mass
mean inverse electron mass: 0.21 per electron mass

Polymorph S44, which is taken as one ordered structure:
volume: 11.15 Å³/atom
r²SCAN+rVV10 gap: 0.853 eV
r²SCAN+rVV10 direct gap: 0.855 eV
net moment: 0.192 μB/atom
mean inverse hole mass: 0.11 per electron mass
mean inverse electron mass: 0.22 per electron mass

Polymorph S42, which is taken as one ordered structure:
volume: 11.10 Å³/atom
r²SCAN+rVV10 gap: 0.453 eV
r²SCAN+rVV10 direct gap: 0.581 eV
net moment: 0.192 μB/atom
mean inverse hole mass: 0.32 per electron mass
mean inverse electron mass: 0.52 per electron mass

Polymorph S47, which is taken as one ordered structure:
volume: 11.05 Å³/atom
r²SCAN+rVV10 gap: 0.454 eV
r²SCAN+rVV10 direct gap: 0.560 eV
net moment: 0.192 μB/atom
mean inverse hole mass: 0.35 per electron mass
mean inverse electron mass: 0.55 per electron mass

Polymorph S685, which is taken as one ordered structure:
volume: 11.59 Å³/atom
r²SCAN+rVV10 gap: 1.012 eV
r²SCAN+rVV10 direct gap: 1.546 eV
net moment: 0.192 μB/atom
mean inverse hole mass: 0.28 per electron mass
mean inverse electron mass: 0.27 per electron mass

Polymorph S449, which is taken as one ordered structure:
volume: 12.26 Å³/atom
r²SCAN+rVV10 gap: 0.783 eV
r²SCAN+rVV10 direct gap: 0.880 eV
net moment: 0.192 μB/atom
mean inverse hole mass: 0.19 per electron mass
mean inverse electron mass: 0.36 per electron mass

The mean density of states of polymorph F2 at 300 K, per eV and atom, every 0.2 eV from -8 eV, with each ordering's valence top or Fermi level at 0:
0.02 0.09 0.27 0.47 0.51 0.47 0.53 0.57 0.49 0.44 0.40 0.40 0.36 0.33 0.41 0.50 0.52 0.66 0.72 0.68 0.71 0.71 0.74 0.70 0.72 0.80 0.92 0.95 1.09 1.06 1.09 1.18 1.18 1.02 0.98 0.98 0.66 0.53 0.46 0.20 0.05 0.00 0.00 0.00 0.03 0.13 0.19 0.19 0.24 0.14 0.04 0.00 0.00 0.00 0.00 0.00 0.00 0.00 0.00 0.00 0.00 0.00 0.00 0.01 0.02 0.03 0.04 0.05 0.03 0.06 0.12 0.18 0.22 0.30 0.36 0.42 0.38 0.33 0.31 0.36 0.40 0.36 0.33 0.38 0.41 0.39 0.34 0.41 0.46 0.50 0.49 0.50

The mean density of states of polymorph F2 at 900 K, per eV and atom, every 0.2 eV from -8 eV, with each ordering's valence top or Fermi level at 0:
0.02 0.09 0.24 0.44 0.51 0.49 0.53 0.56 0.49 0.45 0.40 0.40 0.37 0.34 0.40 0.49 0.52 0.65 0.71 0.69 0.70 0.70 0.73 0.71 0.72 0.78 0.91 0.95 1.08 1.08 1.10 1.16 1.17 1.05 0.99 0.98 0.72 0.53 0.45 0.23 0.06 0.00 0.00 0.00 0.03 0.13 0.19 0.18 0.22 0.16 0.05 0.00 0.00 0.00 0.00 0.00 0.00 0.00 0.00 0.00 0.00 0.00 0.00 0.01 0.02 0.03 0.04 0.05 0.03 0.06 0.12 0.16 0.19 0.29 0.35 0.41 0.40 0.34 0.32 0.36 0.40 0.37 0.33 0.36 0.39 0.40 0.37 0.40 0.45 0.50 0.49 0.51

The mean density of states of polymorph F1 at 300 K, per eV and atom, every 0.2 eV from -8 eV, with each ordering's valence top or Fermi level at 0:
0.08 0.18 0.33 0.52 0.58 0.61 0.62 0.52 0.53 0.43 0.34 0.24 0.32 0.42 0.48 0.65 0.78 0.73 0.71 0.68 0.64 0.60 0.60 0.74 0.89 0.92 0.97 1.00 0.99 1.09 1.18 1.11 1.14 0.91 0.86 0.65 0.58 0.49 0.28 0.13 0.04 0.00 0.02 0.10 0.17 0.19 0.24 0.17 0.07 0.01 0.00 0.00 0.00 0.00 0.00 0.00 0.00 0.00 0.00 0.00 0.00 0.00 0.01 0.02 0.02 0.05 0.03 0.04 0.04 0.08 0.12 0.14 0.28 0.34 0.33 0.37 0.36 0.34 0.29 0.26 0.30 0.40 0.44 0.50 0.53 0.48 0.47 0.45 0.48 0.45 0.51 0.52 0.52 0.48 0.41

The mean density of states of polymorph F1 at 900 K, per eV and atom, every 0.2 eV from -8 eV, with each ordering's valence top or Fermi level at 0:
0.08 0.18 0.33 0.52 0.58 0.61 0.62 0.52 0.53 0.43 0.34 0.24 0.32 0.42 0.48 0.65 0.78 0.73 0.71 0.68 0.64 0.60 0.60 0.74 0.89 0.92 0.97 1.00 0.99 1.09 1.18 1.11 1.14 0.91 0.86 0.65 0.58 0.49 0.28 0.13 0.04 0.00 0.02 0.10 0.17 0.19 0.24 0.17 0.07 0.01 0.00 0.00 0.00 0.00 0.00 0.00 0.00 0.00 0.00 0.00 0.00 0.00 0.01 0.02 0.02 0.05 0.03 0.04 0.04 0.08 0.12 0.14 0.28 0.34 0.33 0.37 0.36 0.34 0.29 0.26 0.30 0.40 0.44 0.50 0.53 0.48 0.47 0.45 0.48 0.45 0.51 0.52 0.52 0.48 0.41

The mean density of states of polymorph F3 at 300 K, per eV and atom, every 0.2 eV from -8 eV, with each ordering's valence top or Fermi level at 0:
0.06 0.07 0.21 0.35 0.44 0.50 0.55 0.58 0.54 0.49 0.42 0.39 0.33 0.38 0.42 0.48 0.59 0.59 0.63 0.68 0.68 0.66 0.64 0.65 0.72 0.82 0.88 0.89 0.98 1.08 1.14 1.23 1.17 1.01 0.95 0.89 0.72 0.66 0.54 0.43 0.14 0.00 0.00 0.02 0.02 0.07 0.18 0.19 0.21 0.17 0.09 0.01 0.00 0.00 0.00 0.00 0.00 0.00 0.00 0.00 0.00 0.00 0.01 0.01 0.01 0.02 0.04 0.04 0.04 0.07 0.09 0.10 0.17 0.20 0.22 0.32 0.37 0.41 0.41 0.34 0.40 0.40 0.39 0.38 0.38 0.40 0.40 0.36 0.44 0.51 0.49 0.48 0.51

